# The search for the structures of RbCu2BO3

The nominal charges in RbCu2BO3 are Rb +1, Cu +1, B +3 and O -2. A search relaxed 30220 starts, in cells of up to 63 atoms, and found 2702 distinct states, numbered from the lowest. These energies come from a learned interatomic potential, not from DFT, and are for static structures at zero pressure. They are in meV per atom above the lowest state. A structure is given by its space group, its conventional cell in Å and degrees, and one atom of each site, with its Wyckoff position and fractional coordinates. Wave vectors and meshes refer to the primitive cell that was calculated, which isn't always the one printed. An atom's neighbours are those within 1.2 times the distance of its nearest, with each distance scaled by the two atoms' covalent radii, and any within the sum of those radii.

## The course of the search

Of the states, 5 lie within 5 meV/atom of the lowest, 11 within 10, 166 within 25, 1198 within 50 and 2364 within 100. After the first search, 3 more lineages each began from starts of their own, and then all were merged. Before the merger the first search ended at +2.0 meV/atom, and the others at 0.0, +2.0 and +0.1. Of the single starts from known types or random cells, 1 relaxed straight to the lowest state, or were merged with one that did; a search can also get there by changing other states. Within 50 meV/atom of it, starts reached 1198 states, 869 of them only once and 96 twice. By the Chao1 estimate about 3888 more in that range were missed.

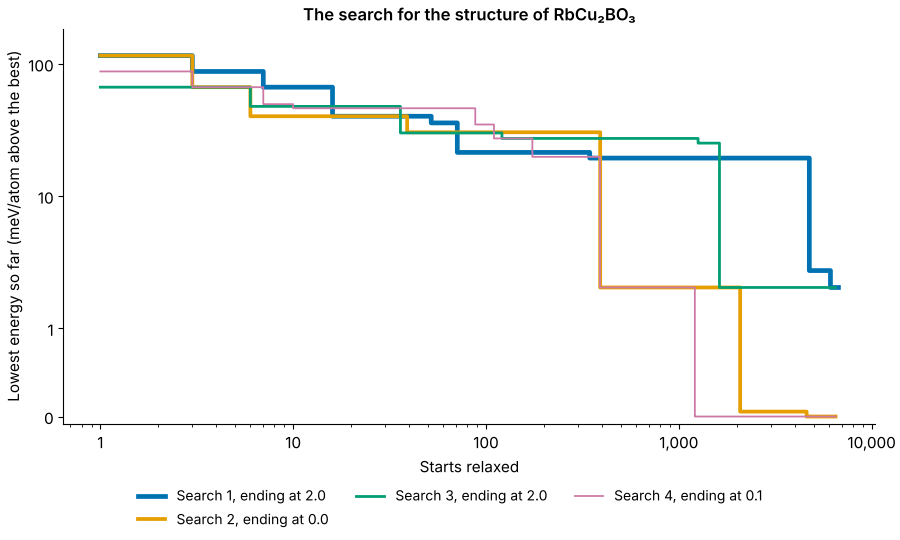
The lowest energy against the number of starts in 4 independent searches, which ended at 2.0, 0.0, 2.0 and 0.1 meV/atom above the lowest state. The curves use each state's final energy, so a curve can fall below the end that its search recorded. They were then merged, and 3,960 more starts, not shown, found nothing lower. The energy axis is linear up to 1 meV/atom and logarithmic above.

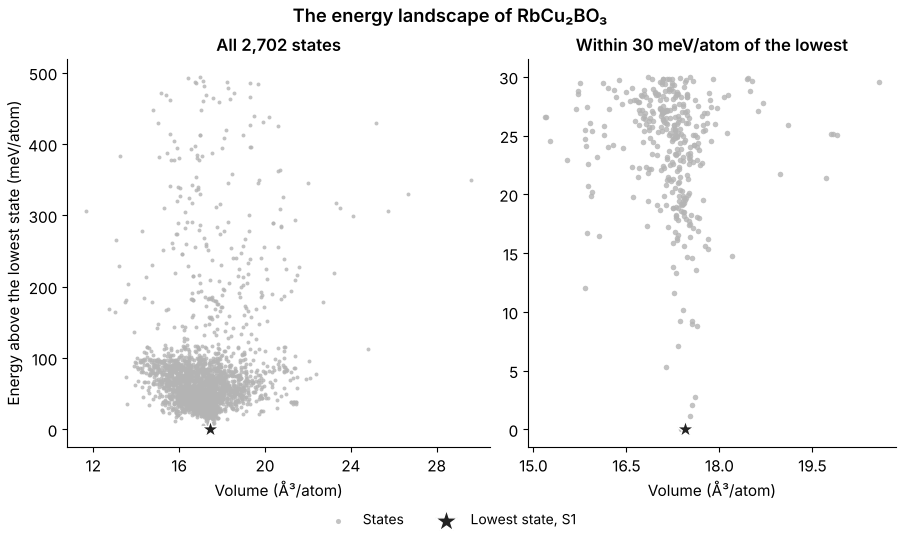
The energy and volume of the 2,702 states that the search relaxed fully, of which 351 lie within 30 meV/atom of the lowest. The lowest, S1, has space group Cmce and 17.45 Å³/atom. Only the lower starts were followed to the end, so high states are under-counted.

## The low-lying structures

S1, with 28 atoms in the cell that was calculated:
Cmce; a 8.479, b 10.111, c 11.397, α 90.0, β 90.0, γ 90.0
Rb 8e 0.250 0.507 0.250
Cu 8f 0.000 0.255 0.132
Cu 4a 0.000 0.000 0.000
Cu 4b 0.000 0.500 0.000
B 8f 0.000 0.751 0.120
O 8f 0.000 0.677 0.721
O 8f 0.000 0.884 0.621
O 8f 0.000 0.321 0.486
Rb has 4 O at 2.81–2.83 Å; Cu has 2 O at 1.81–1.83 Å; B has 3 O at 1.36–1.40 Å.
Volume 17.45 Å³/atom. Energy 0.0 meV/atom.
By those neighbours, the Rb polyhedra share edges with one another and form chains; the Cu polyhedra share corners with one another and form isolated groups; no two B share an anion. All the bonds between cations and anions together form a three-dimensional network.

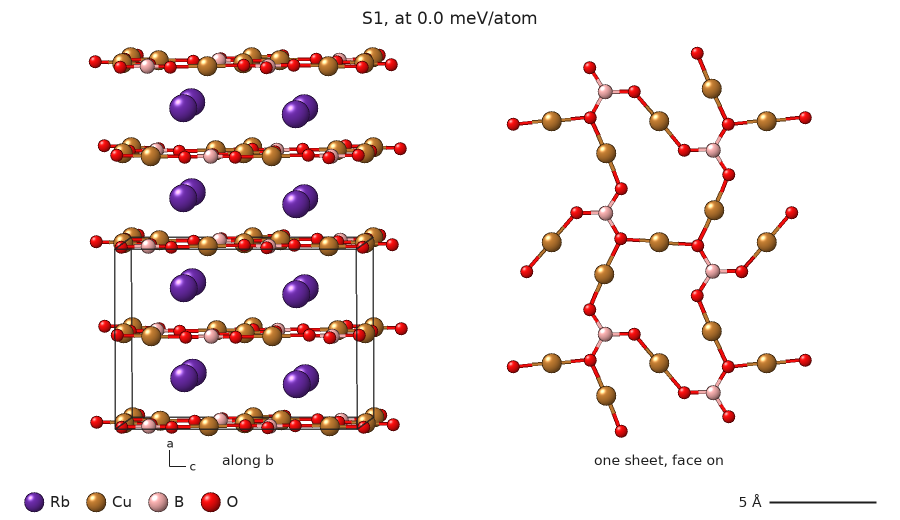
S1, at 0.0 meV/atom, seen along b (left) and as one sheet, face on (right), with its conventional cell outlined. The bonds of Rb are left out.

S2, with 28 atoms in the cell that was calculated:
Pbam; a 10.076, b 11.394, c 4.237, α 90.0, β 90.0, γ 90.0
Rb 4g 0.510 0.254 0.000
Cu 2b 0.500 0.500 0.500
Cu 2d 0.000 0.500 0.500
Cu 4h 0.256 0.131 0.500
B 4h 0.250 0.879 0.500
O 4h 0.115 0.378 0.500
O 4h 0.320 0.486 0.500
O 4h 0.676 0.721 0.500
Rb has 4 O at 2.81–2.84 Å; Cu has 2 O at 1.81–1.83 Å; B has 3 O at 1.36–1.41 Å.
Volume 17.37 Å³/atom. Energy +0.1 meV/atom.
By those neighbours, the Rb polyhedra share edges with one another and form chains; the Cu polyhedra share corners with one another and form isolated groups; no two B share an anion. All the bonds between cations and anions together form a three-dimensional network.

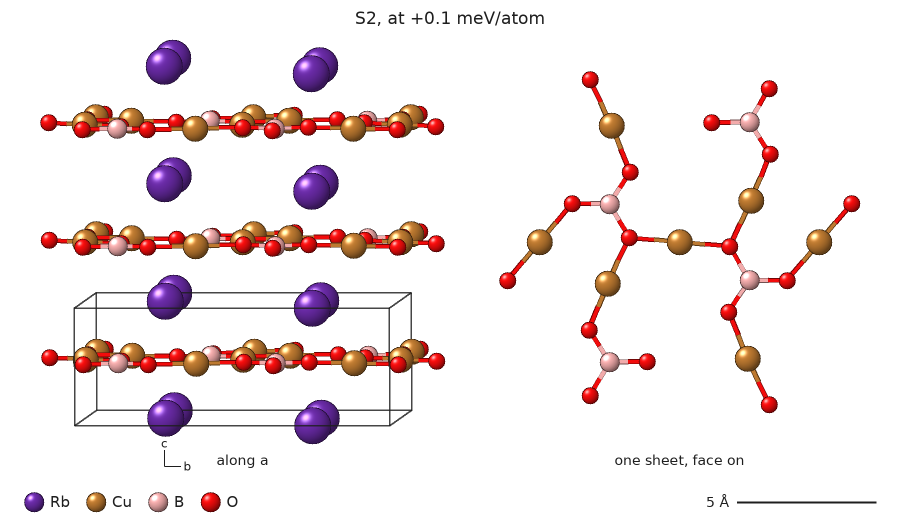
S2, at +0.1 meV/atom, seen along a (left) and as one sheet, face on (right), with its conventional cell outlined. The bonds of Rb are left out.

S3, with 56 atoms in the cell that was calculated:
P212121; a 8.509, b 10.102, c 11.419, α 90.0, β 90.0, γ 90.0
Rb 4a 0.001 0.250 0.501
Rb 4a 0.500 0.750 0.499
Cu 4a 0.752 0.250 0.250
Cu 4a 0.251 0.750 0.750
Cu 4a 0.250 0.499 0.379
Cu 4a 0.248 0.001 0.122
B 4a 0.249 0.498 0.127
B 4a 0.249 0.002 0.373
O 4a 0.751 0.070 0.475
O 4a 0.749 0.430 0.025
O 4a 0.752 0.429 0.231
O 4a 0.250 0.864 0.872
O 4a 0.251 0.636 0.628
O 4a 0.751 0.071 0.268
Rb has 4 O at 2.82–2.83 Å; Cu has 2 O at 1.81–1.83 Å; B has 3 O at 1.36–1.41 Å.
Volume 17.53 Å³/atom. Energy +1.1 meV/atom.
By those neighbours, the Rb polyhedra share edges with one another and form chains; the Cu polyhedra share corners with one another and form isolated groups; no two B share an anion. All the bonds between cations and anions together form a three-dimensional network.

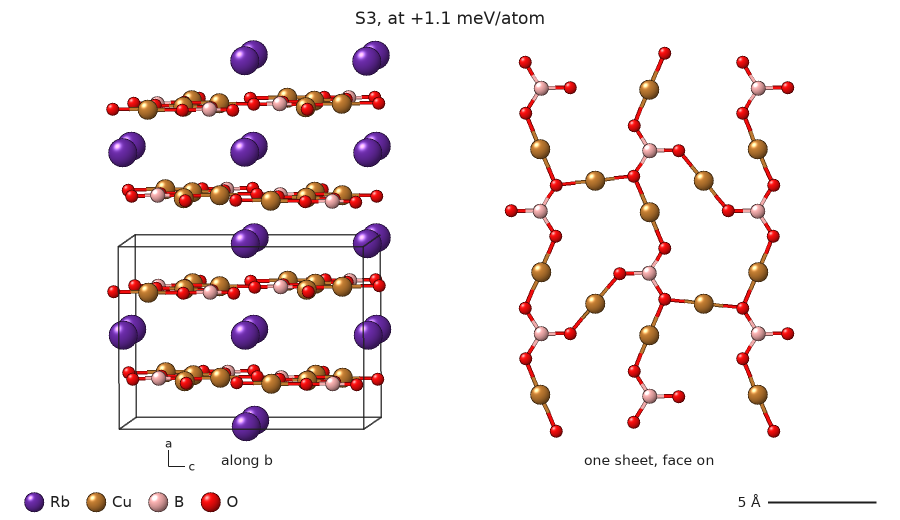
S3, at +1.1 meV/atom, seen along b (left) and as one sheet, face on (right), with its conventional cell outlined. The bonds of Rb are left out.

S4, with 14 atoms in the cell that was calculated:
Imma; a 5.957, b 8.507, c 9.703, α 90.0, β 90.0, γ 90.0
Rb 4a 0.000 0.000 0.000
Cu 4c 0.250 0.750 0.750
Cu 4d 0.750 0.250 0.750
B 4e 0.000 0.750 0.503
O 8i 0.795 0.250 0.435
O 4e 0.000 0.250 0.643
Rb has 4 O at 2.83 Å; Cu has 2 O at 1.82 Å; B has 3 O at 1.36–1.42 Å.
Volume 17.56 Å³/atom. Energy +2.0 meV/atom.
By those neighbours, the Rb polyhedra share edges with one another and form chains; the Cu polyhedra share corners with one another and form isolated groups and chains; no two B share an anion. All the bonds between cations and anions together form a three-dimensional network.

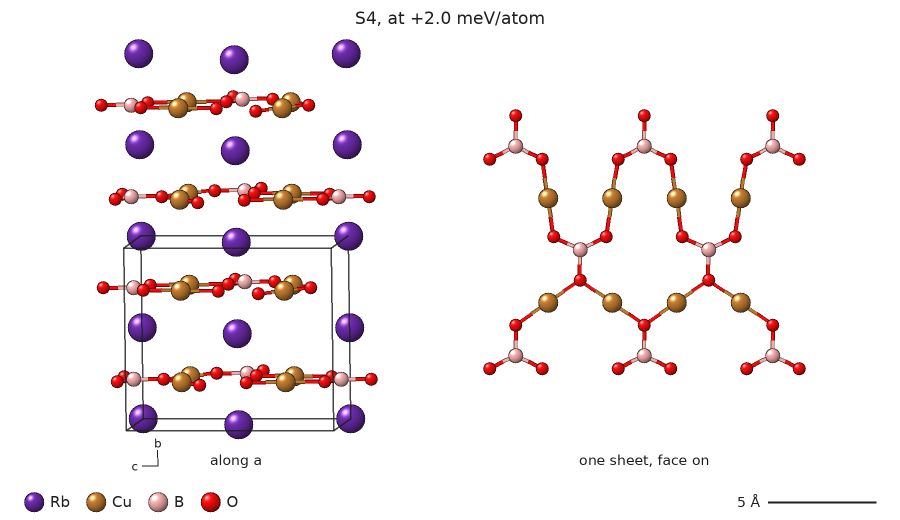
S4, at +2.0 meV/atom, seen along a (left) and as one sheet, face on (right), with its conventional cell outlined. The bonds of Rb are left out.

S5, with 14 atoms in the cell that was calculated:
P21/m; a 4.269, b 5.951, c 9.702, α 90.0, β 90.1, γ 90.0
Rb 2e 0.500 0.250 0.247
Cu 2a 0.000 0.500 0.000
Cu 2c 0.000 0.500 0.500
B 2e 0.000 0.250 0.753
O 4f 0.000 0.545 0.185
O 2e 0.000 0.250 0.607
Rb has 4 O at 2.83 Å; Cu has 2 O at 1.82 Å; B has 3 O at 1.36–1.42 Å.
Volume 17.60 Å³/atom. Energy +2.7 meV/atom.
By those neighbours, the Rb polyhedra share edges with one another and form chains; the Cu polyhedra share corners with one another and form isolated groups and chains; no two B share an anion. All the bonds between cations and anions together form a three-dimensional network.

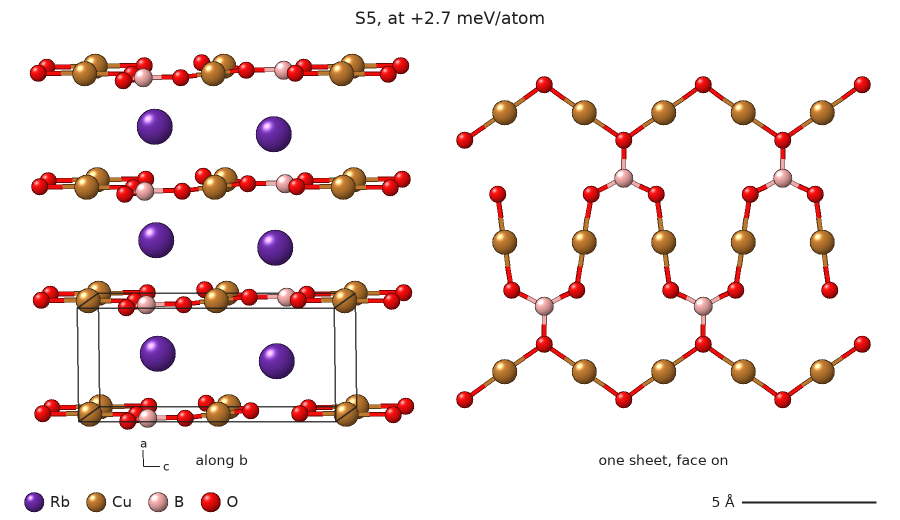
S5, at +2.7 meV/atom, seen along b (left) and as one sheet, face on (right), with its conventional cell outlined. The bonds of Rb are left out.

S6, with 21 atoms in the cell that was calculated:
Cm; a 10.004, b 17.329, c 4.151, α 90.0, β 90.1, γ 90.0
Rb 4b 0.744 0.744 0.996
Rb 2a 0.511 0.000 0.996
Cu 4b 0.250 0.917 0.496
Cu 4b 0.251 0.584 0.497
Cu 4b 0.499 0.667 0.496
B 2a 0.000 0.000 0.496
B 4b 0.500 0.833 0.496
O 4b 0.428 0.901 0.496
O 4b 0.138 0.664 0.496
O 4b 0.435 0.763 0.497
O 4b 0.069 0.932 0.496
O 2a 0.863 0.000 0.497
Rb has 4 O at 2.82 Å; Cu has 2 O at 1.80–1.84 Å; B has 3 O at 1.37–1.38 Å.
Volume 17.13 Å³/atom. Energy +5.3 meV/atom.
By those neighbours, the Rb polyhedra share edges with one another and form chains; the Cu polyhedra share corners with one another and form isolated groups; no two B share an anion. All the bonds between cations and anions together form a three-dimensional network.

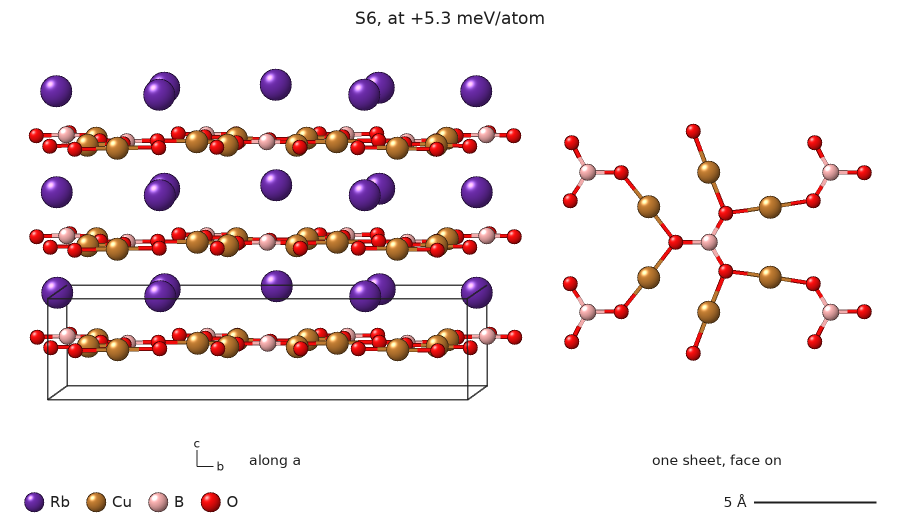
S6, at +5.3 meV/atom, seen along a (left) and as one sheet, face on (right), with its conventional cell outlined. The bonds of Rb are left out.

S7, with 42 atoms in the cell that was calculated:
P63/mcm; a 10.038, b 10.038, c 8.343, α 90.0, β 90.0, γ 120.0
Rb 6f 0.500 0.500 0.500
Cu 12j 0.835 0.169 0.250
B 2a 0.000 0.000 0.250
B 4c 0.667 0.333 0.250
O 12j 0.674 0.200 0.250
O 6g 0.863 0.000 0.750
Rb has 4 O at 2.82 Å; Cu has 2 O at 1.80–1.83 Å; B has 3 O at 1.37–1.38 Å.
Volume 17.34 Å³/atom. Energy +7.1 meV/atom.
By those neighbours, the Rb polyhedra share edges with one another and form chains; the Cu polyhedra share corners with one another and form isolated groups; no two B share an anion. All the bonds between cations and anions together form a three-dimensional network.

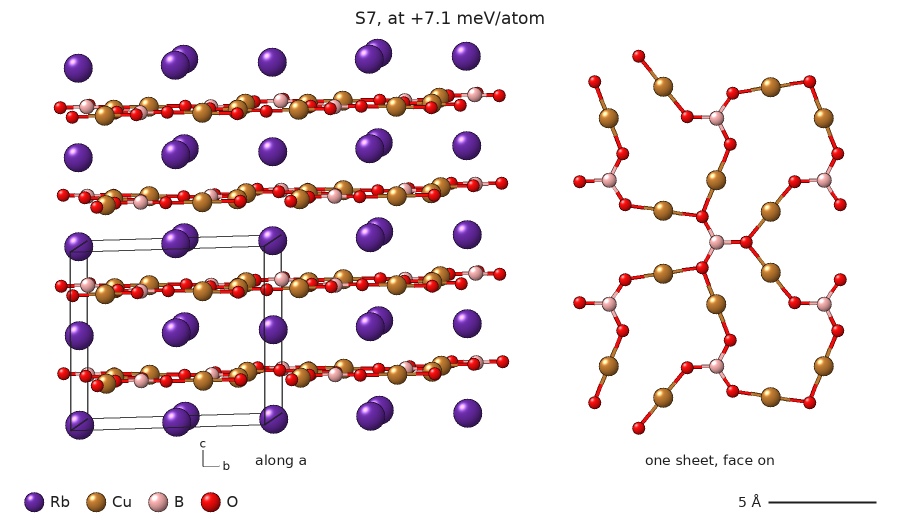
S7, at +7.1 meV/atom, seen along a (left) and as one sheet, face on (right), with its conventional cell outlined. The bonds of Rb are left out.

S8, with 56 atoms in the cell that was calculated:
P1; a 4.271, b 11.382, c 20.320, α 90.6, β 90.0, γ 90.0
Rb 0.002 0.410 0.501
Rb 0.002 0.639 0.751
Rb 0.003 0.136 0.747
Rb 0.002 0.144 0.994
Rb 0.001 0.638 0.002
Rb 0.001 0.158 0.246
Rb 0.000 0.665 0.251
Rb 0.002 0.903 0.501
Cu 0.501 0.391 0.996
Cu 0.502 0.888 0.751
Cu 0.504 0.256 0.870
Cu 0.503 0.021 0.625
Cu 0.502 0.521 0.626
Cu 0.501 0.756 0.877
Cu 0.503 0.386 0.749
Cu 0.502 0.890 0.999
Cu 0.502 0.156 0.499
Cu 0.502 0.385 0.255
Cu 0.501 0.791 0.377
Cu 0.499 0.525 0.125
Cu 0.502 0.025 0.119
Cu 0.503 0.292 0.375
Cu 0.502 0.936 0.242
Cu 0.502 0.656 0.501
B 0.503 0.273 0.625
B 0.502 0.008 0.875
B 0.502 0.769 0.625
B 0.502 0.509 0.873
B 0.501 0.772 0.123
B 0.502 0.545 0.376
B 0.501 0.276 0.121
B 0.502 0.036 0.376
O 0.502 0.167 0.589
O 0.504 0.107 0.837
O 0.501 0.609 0.911
O 0.502 0.669 0.661
O 0.503 0.876 0.661
O 0.500 0.901 0.840
O 0.502 0.374 0.590
O 0.503 0.403 0.907
O 0.503 0.262 0.692
O 0.502 0.011 0.942
O 0.502 0.510 0.806
O 0.502 0.779 0.559
O 0.501 0.769 0.056
O 0.500 0.645 0.341
O 0.502 0.145 0.410
O 0.502 0.173 0.086
O 0.501 0.280 0.188
O 0.503 0.439 0.339
O 0.503 0.879 0.158
O 0.501 0.938 0.413
O 0.500 0.672 0.160
O 0.501 0.534 0.442
O 0.502 0.041 0.309
O 0.499 0.380 0.085
Rb has 4 O at 2.81–2.85 Å; Cu has 2 O at 1.80–1.85 Å; B has 3 O at 1.35–1.42 Å.
Volume 17.64 Å³/atom. Energy +8.8 meV/atom.
By those neighbours, the Rb polyhedra share edges with one another and form chains; the Cu polyhedra share corners with one another and form isolated groups; no two B share an anion. All the bonds between cations and anions together form a three-dimensional network.

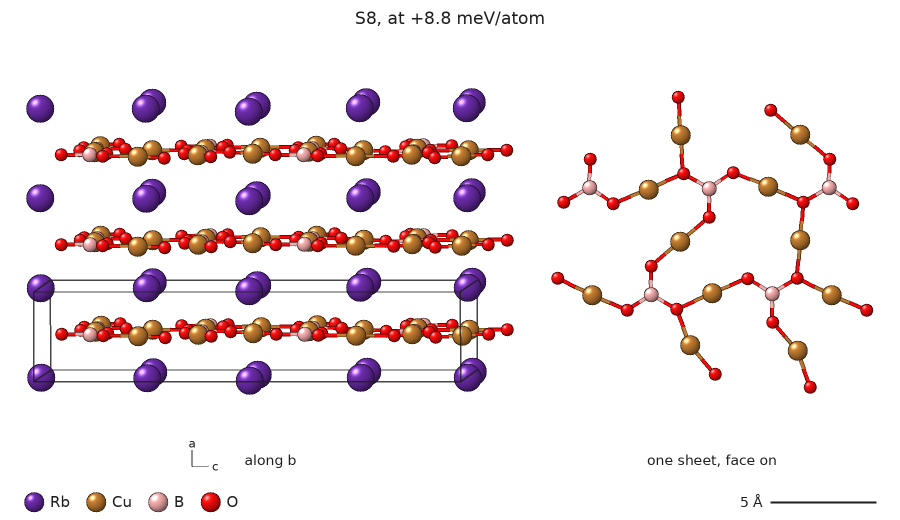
S8, at +8.8 meV/atom, seen along b (left) and as one sheet, face on (right), with its conventional cell outlined. The bonds of Rb are left out.

S9, with 14 atoms in the cell that was calculated:
C2/m; a 19.431, b 6.032, c 4.195, α 90.0, β 90.0, γ 90.0
Rb 4i 0.877 0.000 0.999
Cu 4h 0.000 0.288 0.500
Cu 4f 0.750 0.750 0.500
B 4i 0.625 0.000 0.502
O 8j 0.906 0.703 0.499
O 4i 0.698 0.000 0.504
Rb has 4 O at 2.81–2.82 Å; Cu has 2 O at 1.82–1.83 Å; B has 3 O at 1.36–1.41 Å.
Volume 17.56 Å³/atom. Energy +9.0 meV/atom.
By those neighbours, the Rb polyhedra share edges with one another and form chains; the Cu polyhedra share corners with one another and form isolated groups and chains; no two B share an anion. All the bonds between cations and anions together form a three-dimensional network.

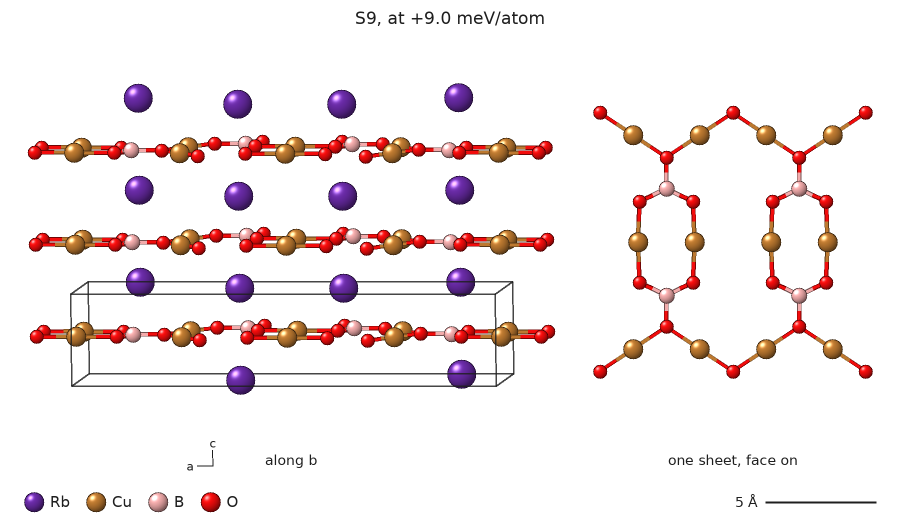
S9, at +9.0 meV/atom, seen along b (left) and as one sheet, face on (right), with its conventional cell outlined. The bonds of Rb are left out.

S10, with 56 atoms in the cell that was calculated:
P1; a 4.217, b 15.219, c 15.252, α 83.3, β 90.0, γ 89.8
Rb 0.021 0.372 0.373
Rb 0.010 0.116 0.620
Rb 0.997 0.879 0.362
Rb 0.010 0.626 0.606
Rb 0.003 0.024 0.011
Rb 0.018 0.619 0.116
Rb 0.013 0.378 0.859
Rb 0.010 0.869 0.863
Cu 0.500 0.131 0.135
Cu 0.501 0.998 0.489
Cu 0.506 0.692 0.426
Cu 0.474 0.058 0.296
Cu 0.514 0.303 0.551
Cu 0.507 0.938 0.682
Cu 0.511 0.248 0.738
Cu 0.510 0.748 0.737
Cu 0.515 0.498 0.488
Cu 0.517 0.499 0.987
Cu 0.507 0.190 0.927
Cu 0.511 0.560 0.793
Cu 0.513 0.804 0.049
Cu 0.525 0.437 0.181
Cu 0.509 0.749 0.240
Cu 0.536 0.252 0.241
B 0.486 0.929 0.170
B 0.504 0.814 0.553
B 0.511 0.183 0.425
B 0.507 0.065 0.806
B 0.514 0.434 0.672
B 0.528 0.316 0.050
B 0.514 0.683 0.922
B 0.518 0.563 0.303
O 0.446 0.018 0.186
O 0.499 0.800 0.466
O 0.508 0.977 0.790
O 0.509 0.195 0.512
O 0.500 0.095 0.405
O 0.504 0.902 0.571
O 0.503 0.914 0.084
O 0.503 0.080 0.893
O 0.497 0.868 0.242
O 0.508 0.746 0.619
O 0.510 0.130 0.736
O 0.523 0.252 0.359
O 0.512 0.521 0.685
O 0.512 0.300 0.965
O 0.521 0.476 0.289
O 0.518 0.696 0.009
O 0.510 0.595 0.904
O 0.527 0.403 0.070
O 0.516 0.415 0.584
O 0.513 0.581 0.392
O 0.512 0.367 0.740
O 0.551 0.251 0.121
O 0.518 0.630 0.236
O 0.512 0.750 0.856
Rb has 4 or 5 O at 2.78–3.25 Å; Cu has 2 O at 1.81–1.85 Å; B has 3 O at 1.34–1.42 Å.
Volume 17.36 Å³/atom. Energy +9.2 meV/atom.
By those neighbours, the Rb polyhedra share edges with one another and form chains; the Cu polyhedra share corners with one another and form isolated groups; no two B share an anion. All the bonds between cations and anions together form a three-dimensional network.

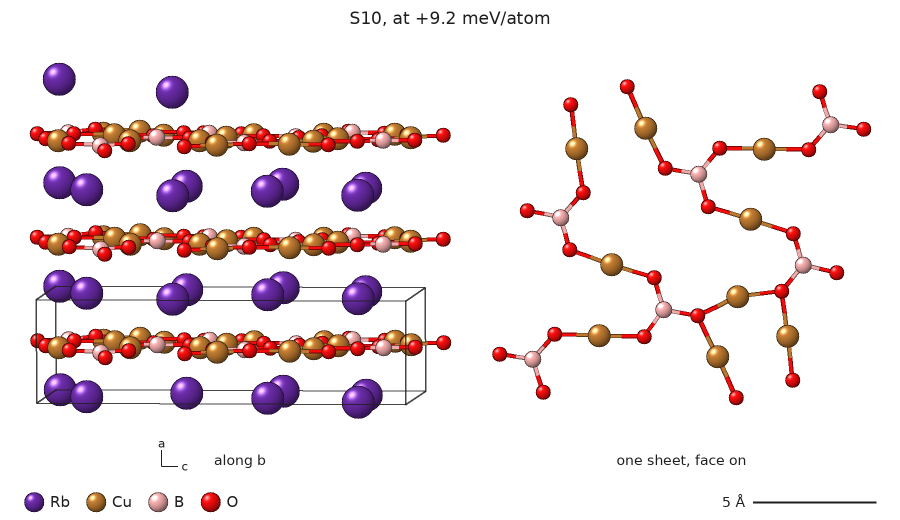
S10, at +9.2 meV/atom, seen along b (left) and as one sheet, face on (right), with its conventional cell outlined. The bonds of Rb are left out.

S11, with 56 atoms in the cell that was calculated:
P-1; a 6.566, b 6.678, c 22.775, α 90.9, β 90.3, γ 99.9
Rb 2i 0.248 0.767 0.625
Rb 2i 0.751 0.264 0.625
Rb 2i 0.236 0.746 0.125
Rb 2i 0.734 0.222 0.120
Cu 2i 0.751 0.766 0.684
Cu 2i 0.748 0.738 0.434
Cu 2i 0.008 0.518 0.750
Cu 2i 0.504 0.013 0.750
Cu 1g 0.000 0.500 0.500
Cu 1f 0.500 0.000 0.500
Cu 2i 0.728 0.724 0.184
Cu 2i 0.764 0.752 0.935
Cu 1c 0.000 0.500 0.000
Cu 1a 0.000 0.000 0.000
B 2i 0.260 0.268 0.690
B 2i 0.248 0.245 0.440
B 2i 0.254 0.243 0.190
B 2i 0.247 0.265 0.938
O 2i 0.316 0.166 0.389
O 2i 0.115 0.380 0.440
O 2i 0.390 0.130 0.690
O 2i 0.188 0.339 0.639
O 2i 0.678 0.821 0.507
O 2i 0.806 0.654 0.257
O 2i 0.338 0.205 0.889
O 2i 0.138 0.421 0.938
O 2i 0.383 0.104 0.189
O 2i 0.190 0.324 0.140
O 2i 0.738 0.850 0.011
O 2i 0.822 0.690 0.757
Rb has 4 O at 2.75–2.98 Å; Cu has 2 O at 1.81–1.85 Å; B has 3 O at 1.36–1.42 Å.
Volume 17.56 Å³/atom. Energy +9.2 meV/atom.
By those neighbours, the Rb polyhedra share edges with one another and form chains; the Cu polyhedra share corners with one another and form isolated groups; no two B share an anion. All the bonds between cations and anions together form a three-dimensional network.

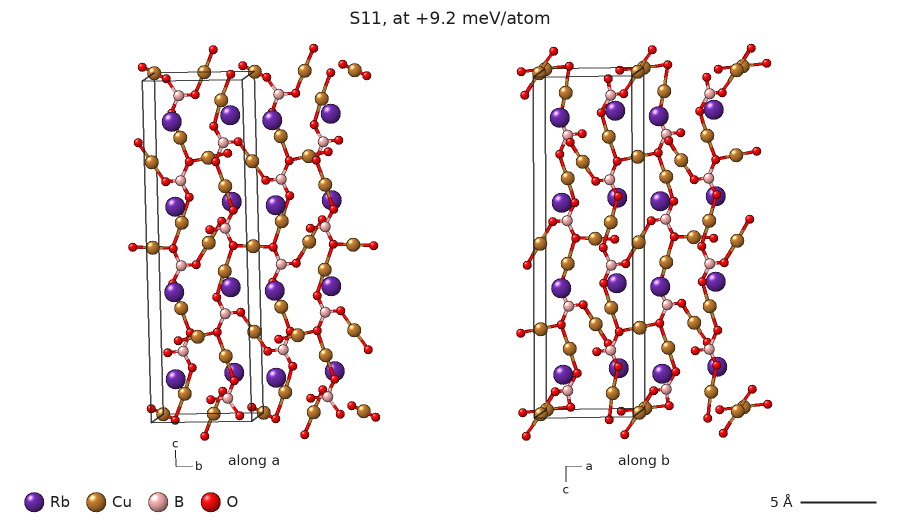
S11, at +9.2 meV/atom, seen along a (left) and along b (right), with its conventional cell outlined. The bonds of Rb are left out.

S12, with 56 atoms in the cell that was calculated:
P1; a 4.222, b 11.416, c 20.224, α 90.0, β 90.3, γ 90.3
Rb 0.005 0.261 0.003
Rb 0.020 0.737 0.756
Rb 0.020 0.754 0.504
Rb 0.029 0.110 0.857
Rb 0.012 0.257 0.247
Rb 0.020 0.251 0.496
Rb 0.014 0.749 0.253
Rb 0.012 0.756 0.004
Cu 0.530 0.233 0.755
Cu 0.518 0.494 0.749
Cu 0.519 0.002 0.001
Cu 0.508 0.503 0.999
Cu 0.526 0.994 0.747
Cu 0.523 0.368 0.624
Cu 0.511 0.632 0.877
Cu 0.521 0.869 0.627
Cu 0.513 0.504 0.251
Cu 0.520 0.001 0.499
Cu 0.521 0.503 0.500
Cu 0.513 0.002 0.250
Cu 0.516 0.133 0.372
Cu 0.509 0.375 0.125
Cu 0.517 0.633 0.378
Cu 0.512 0.875 0.127
B 0.521 0.881 0.878
B 0.520 0.622 0.625
B 0.517 0.382 0.874
B 0.524 0.122 0.622
B 0.518 0.881 0.375
B 0.511 0.626 0.125
B 0.517 0.382 0.376
B 0.508 0.126 0.127
O 0.507 0.382 0.942
O 0.528 0.119 0.690
O 0.523 0.881 0.809
O 0.520 0.625 0.558
O 0.512 0.487 0.839
O 0.523 0.015 0.589
O 0.529 0.986 0.912
O 0.522 0.516 0.659
O 0.518 0.723 0.662
O 0.532 0.278 0.841
O 0.523 0.222 0.587
O 0.510 0.777 0.912
O 0.521 0.382 0.443
O 0.509 0.125 0.194
O 0.516 0.880 0.308
O 0.510 0.623 0.058
O 0.515 0.487 0.340
O 0.510 0.021 0.090
O 0.517 0.987 0.410
O 0.511 0.521 0.161
O 0.512 0.727 0.160
O 0.514 0.281 0.339
O 0.507 0.228 0.091
O 0.519 0.781 0.412
Rb has 4 O at 2.78–2.89 Å; Cu has 2 O at 1.80–1.85 Å; B has 3 O at 1.35–1.41 Å.
Volume 17.41 Å³/atom. Energy +10.1 meV/atom.
By those neighbours, the Rb polyhedra share edges with one another and form chains; the Cu polyhedra share corners with one another and form isolated groups; no two B share an anion. All the bonds between cations and anions together form a three-dimensional network.

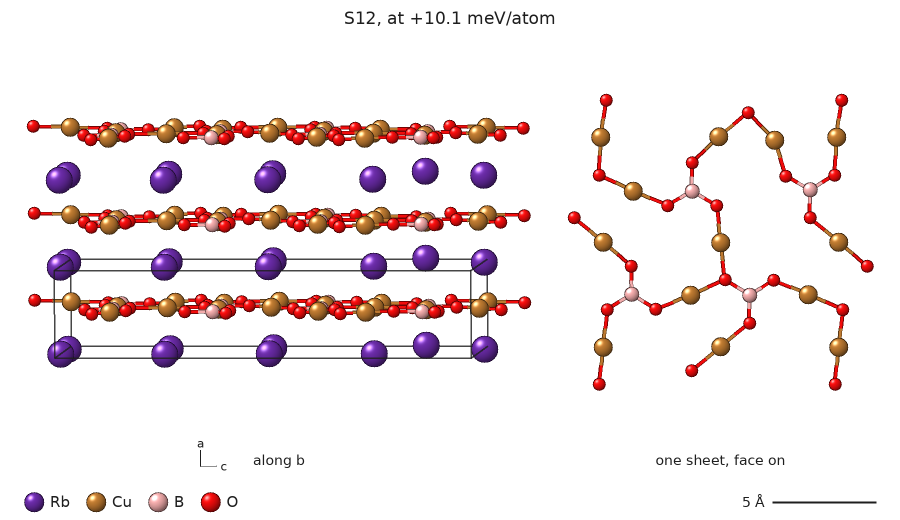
S12, at +10.1 meV/atom, seen along b (left) and as one sheet, face on (right), with its conventional cell outlined. The bonds of Rb are left out.

S13, with 28 atoms in the cell that was calculated:
P21; a 8.173, b 6.380, c 9.524, α 90.0, β 103.3, γ 90.0
Rb 2a 0.335 0.244 0.120
Rb 2a 0.836 0.304 0.620
Cu 2a 0.750 0.524 0.250
Cu 2a 0.750 0.024 0.250
Cu 2a 0.826 0.220 0.041
Cu 2a 0.327 0.328 0.541
B 2a 0.965 0.782 0.680
B 2a 0.464 0.766 0.180
O 2a 0.950 0.131 0.219
O 2a 0.049 0.944 0.636
O 2a 0.703 0.298 0.867
O 2a 0.451 0.104 0.863
O 2a 0.549 0.917 0.282
O 2a 0.203 0.250 0.367
Rb has 5 O at 2.80–2.96 Å; Cu has 2 O at 1.80–1.86 Å; B has 3 O at 1.36–1.43 Å.
Volume 17.26 Å³/atom. Energy +11.6 meV/atom.
By those neighbours, the Rb polyhedra share corners and edges with one another and form sheets; the Cu polyhedra share corners with one another and form isolated groups; no two B share an anion. All the bonds between cations and anions together form a three-dimensional network.

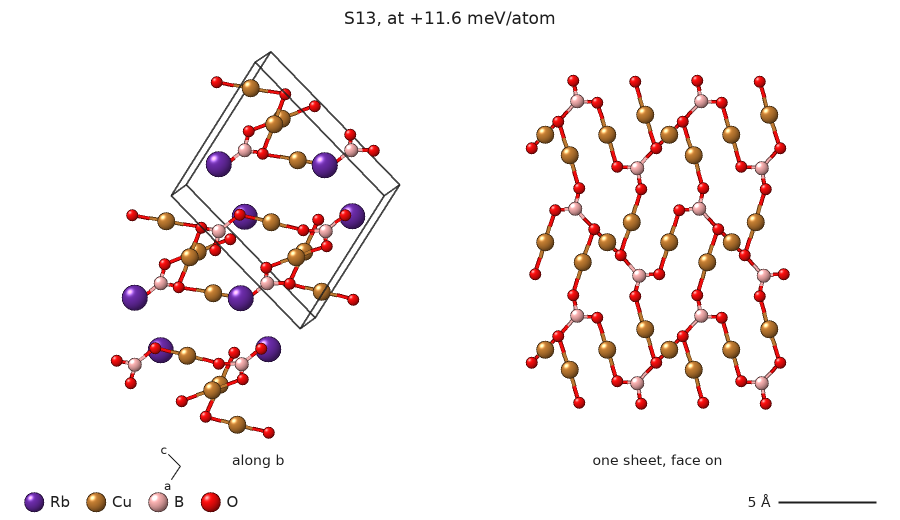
S13, at +11.6 meV/atom, seen along b (left) and as one sheet, face on (right), with its conventional cell outlined. The bonds of Rb are left out.

S14, with 28 atoms in the cell that was calculated:
P212121; a 4.061, b 9.574, c 11.399, α 90.0, β 90.0, γ 90.0
Rb 4a 0.061 0.879 0.101
Cu 4a 0.904 0.998 0.831
Cu 4a 0.917 0.847 0.479
B 4a 0.385 0.204 0.210
O 4a 0.518 0.606 0.370
O 4a 0.280 0.674 0.675
O 4a 0.068 0.818 0.828
Rb has 6 O at 2.79–3.22 Å; Cu has 2 O at 1.82–1.85 Å; B has 3 O at 1.37–1.40 Å.
Volume 15.83 Å³/atom. Energy +12.1 meV/atom.
By those neighbours, the Rb polyhedra share edges with one another and form chains; the Cu polyhedra share corners with one another and form isolated groups; no two B share an anion. All the bonds between cations and anions together form a three-dimensional network.

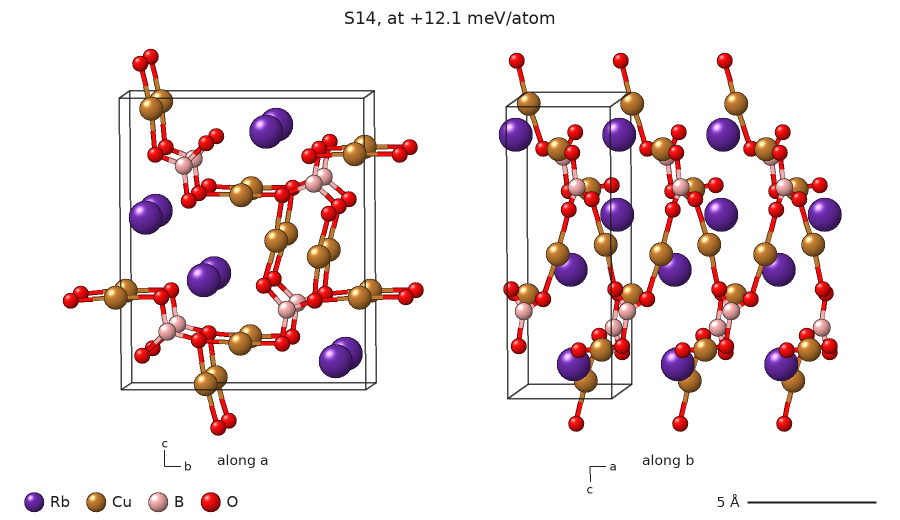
S14, at +12.1 meV/atom, seen along a (left) and along b (right), with its conventional cell outlined. The bonds of Rb are left out.

S15, with 56 atoms in the cell that was calculated:
P1; a 4.201, b 10.104, c 22.839, α 90.1, β 92.1, γ 90.2
Rb 0.042 0.493 0.126
Rb 0.037 0.988 0.119
Rb 0.083 0.732 0.321
Rb 0.967 0.484 0.626
Rb 0.940 0.994 0.628
Rb 0.988 0.510 0.872
Rb 0.987 0.011 0.877
Rb 0.067 0.001 0.481
Cu 0.562 0.488 0.389
Cu 0.586 0.990 0.361
Cu 0.570 0.505 0.250
Cu 0.513 0.001 0.999
Cu 0.557 0.002 0.246
Cu 0.515 0.501 0.999
Cu 0.530 0.744 0.065
Cu 0.553 0.247 0.183
Cu 0.587 0.250 0.436
Cu 0.466 0.497 0.750
Cu 0.464 0.996 0.751
Cu 0.463 0.504 0.499
Cu 0.501 0.738 0.569
Cu 0.456 0.244 0.682
Cu 0.473 0.756 0.817
Cu 0.499 0.256 0.933
B 0.557 0.760 0.446
B 0.584 0.256 0.308
B 0.554 0.747 0.190
B 0.525 0.251 0.059
B 0.501 0.751 0.940
B 0.476 0.248 0.809
B 0.460 0.745 0.691
B 0.487 0.251 0.557
O 0.549 0.883 0.187
O 0.527 0.385 0.060
O 0.483 0.626 0.438
O 0.565 0.121 0.307
O 0.566 0.683 0.243
O 0.513 0.180 0.006
O 0.561 0.817 0.499
O 0.572 0.324 0.256
O 0.616 0.320 0.361
O 0.546 0.675 0.138
O 0.536 0.178 0.110
O 0.615 0.831 0.396
O 0.456 0.879 0.690
O 0.449 0.385 0.558
O 0.502 0.617 0.939
O 0.474 0.114 0.810
O 0.458 0.676 0.745
O 0.563 0.179 0.508
O 0.514 0.822 0.993
O 0.468 0.317 0.756
O 0.484 0.323 0.859
O 0.463 0.670 0.642
O 0.448 0.179 0.608
O 0.488 0.826 0.890
Rb has 4 or 5 O at 2.78–3.27 Å; Cu has 2 O at 1.79–1.87 Å; B has 3 O at 1.35–1.41 Å.
Volume 17.30 Å³/atom. Energy +13.3 meV/atom.
By those neighbours, the Rb polyhedra share corners and edges with one another and form chains; the Cu polyhedra share corners with one another and form isolated groups; no two B share an anion. All the bonds between cations and anions together form a three-dimensional network.

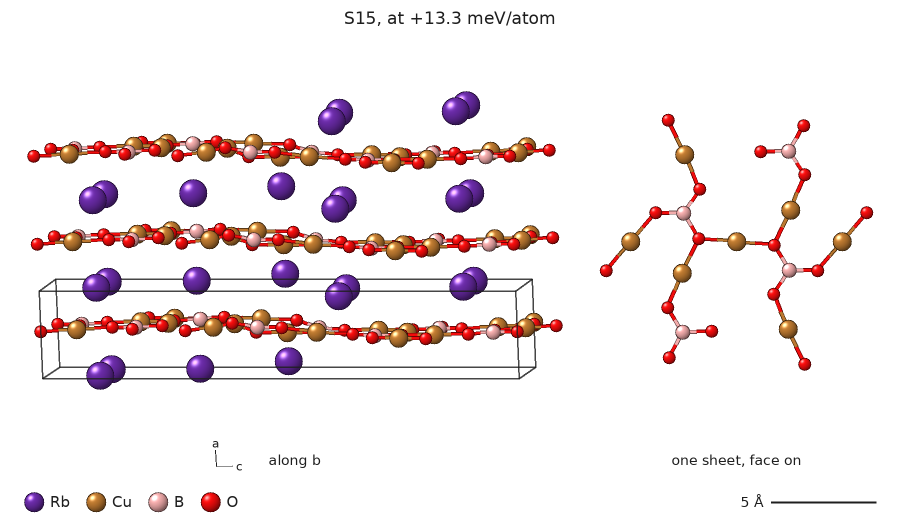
S15, at +13.3 meV/atom, seen along b (left) and as one sheet, face on (right), with its conventional cell outlined. The bonds of Rb are left out.

S16, with 56 atoms in the cell that was calculated:
P1; a 4.220, b 11.341, c 20.712, α 84.8, β 90.0, γ 90.0
Rb 0.998 0.591 0.500
Rb 0.999 0.410 0.251
Rb 0.999 0.912 0.258
Rb 0.996 0.938 0.004
Rb 0.996 0.440 0.997
Rb 0.998 0.780 0.749
Rb 0.998 0.278 0.748
Rb 0.998 0.095 0.501
Cu 0.496 0.661 0.010
Cu 0.499 0.162 0.251
Cu 0.498 0.818 0.135
Cu 0.500 0.003 0.376
Cu 0.498 0.502 0.376
Cu 0.496 0.319 0.126
Cu 0.498 0.661 0.253
Cu 0.496 0.167 0.994
Cu 0.497 0.845 0.501
Cu 0.499 0.530 0.744
Cu 0.498 0.187 0.624
Cu 0.495 0.373 0.870
Cu 0.497 0.872 0.874
Cu 0.499 0.688 0.623
Cu 0.498 0.029 0.748
Cu 0.497 0.342 0.499
B 0.499 0.750 0.377
B 0.497 0.063 0.131
B 0.499 0.254 0.376
B 0.497 0.566 0.130
B 0.496 0.120 0.872
B 0.499 0.434 0.622
B 0.496 0.621 0.871
B 0.497 0.940 0.625
O 0.500 0.851 0.413
O 0.499 0.959 0.170
O 0.495 0.472 0.092
O 0.498 0.361 0.341
O 0.501 0.154 0.339
O 0.497 0.167 0.163
O 0.498 0.643 0.412
O 0.497 0.679 0.097
O 0.499 0.772 0.311
O 0.496 0.066 0.066
O 0.498 0.549 0.196
O 0.498 0.230 0.441
O 0.495 0.222 0.907
O 0.498 0.328 0.659
O 0.494 0.840 0.588
O 0.497 0.731 0.839
O 0.495 0.524 0.832
O 0.503 0.535 0.657
O 0.496 0.014 0.908
O 0.498 0.046 0.589
O 0.498 0.140 0.806
O 0.497 0.453 0.556
O 0.497 0.917 0.690
O 0.496 0.590 0.935
Rb has 4 O at 2.80–2.97 Å; Cu has 2 O at 1.80–1.84 Å; B has 3 O at 1.35–1.42 Å.
Volume 17.63 Å³/atom. Energy +13.6 meV/atom.
By those neighbours, the Rb polyhedra share edges with one another and form chains; the Cu polyhedra share corners with one another and form isolated groups; no two B share an anion. All the bonds between cations and anions together form a three-dimensional network.

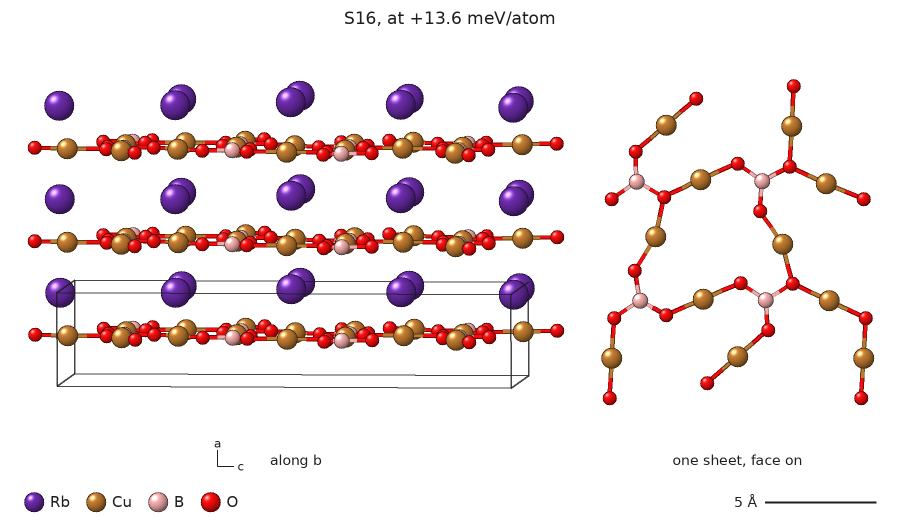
S16, at +13.6 meV/atom, seen along b (left) and as one sheet, face on (right), with its conventional cell outlined. The bonds of Rb are left out.

S17, with 56 atoms in the cell that was calculated:
P1; a 4.178, b 11.440, c 20.220, α 90.2, β 90.0, γ 90.0
Rb 0.499 0.750 0.501
Rb 0.499 0.740 0.752
Rb 0.501 0.250 0.744
Rb 0.498 0.240 0.993
Rb 0.498 0.751 0.002
Rb 0.498 0.745 0.254
Rb 0.498 0.261 0.233
Rb 0.500 0.134 0.384
Cu 0.998 0.995 0.997
Cu 0.000 0.495 0.748
Cu 0.000 0.125 0.870
Cu 0.003 0.365 0.622
Cu 0.000 0.862 0.625
Cu 0.998 0.625 0.875
Cu 0.000 0.995 0.748
Cu 0.998 0.496 0.997
Cu 0.000 0.995 0.499
Cu 0.998 0.499 0.246
Cu 0.002 0.270 0.504
Cu 0.998 0.367 0.118
Cu 0.997 0.866 0.125
Cu 0.999 0.627 0.374
Cu 0.998 0.997 0.248
Cu 0.999 0.495 0.494
B 0.002 0.112 0.624
B 0.999 0.374 0.873
B 0.000 0.615 0.622
B 0.999 0.873 0.872
B 0.998 0.117 0.122
B 0.999 0.371 0.365
B 0.998 0.618 0.122
B 0.999 0.877 0.375
O 0.005 0.215 0.589
O 0.001 0.273 0.837
O 0.997 0.773 0.908
O 0.999 0.715 0.658
O 0.001 0.510 0.659
O 0.999 0.479 0.837
O 0.001 0.008 0.589
O 0.999 0.979 0.908
O 0.001 0.117 0.691
O 0.998 0.374 0.940
O 0.000 0.873 0.805
O 0.000 0.613 0.555
O 0.999 0.218 0.086
O 0.000 0.274 0.330
O 0.999 0.772 0.408
O 0.997 0.719 0.158
O 0.998 0.512 0.157
O 0.998 0.482 0.336
O 0.997 0.011 0.086
O 0.000 0.980 0.411
O 0.998 0.116 0.189
O 0.999 0.372 0.435
O 0.998 0.879 0.307
O 0.998 0.618 0.054
Rb has 4 O at 2.78–2.86 Å; Cu has 2 O at 1.80–1.85 Å; B has 3 O at 1.32–1.41 Å.
Volume 17.26 Å³/atom. Energy +13.8 meV/atom.
By those neighbours, the Rb polyhedra share corners and edges with one another and form chains; the Cu polyhedra share corners with one another and form isolated groups; no two B share an anion. All the bonds between cations and anions together form a three-dimensional network.

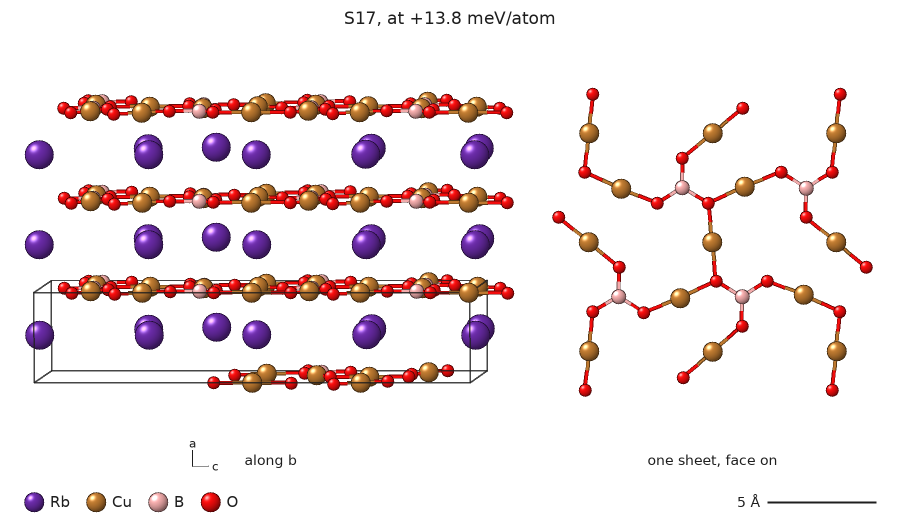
S17, at +13.8 meV/atom, seen along b (left) and as one sheet, face on (right), with its conventional cell outlined. The bonds of Rb are left out.

S18, with 56 atoms in the cell that was calculated:
P1; a 4.255, b 15.187, c 15.315, α 83.5, β 90.0, γ 90.0
Rb 0.999 0.623 0.132
Rb 0.998 0.375 0.876
Rb 0.999 0.130 0.128
Rb 0.997 0.974 0.979
Rb 0.997 0.746 0.747
Rb 0.997 0.123 0.624
Rb 0.999 0.377 0.383
Rb 0.997 0.880 0.366
Cu 0.496 0.866 0.852
Cu 0.499 0.499 0.003
Cu 0.498 0.751 0.250
Cu 0.498 0.809 0.063
Cu 0.499 0.439 0.195
Cu 0.498 0.559 0.812
Cu 0.498 0.192 0.940
Cu 0.497 0.633 0.640
Cu 0.497 0.003 0.497
Cu 0.498 0.505 0.503
Cu 0.499 0.253 0.252
Cu 0.498 0.250 0.748
Cu 0.497 0.309 0.561
Cu 0.495 0.943 0.689
Cu 0.498 0.062 0.306
Cu 0.499 0.695 0.439
B 0.497 0.434 0.685
B 0.499 0.314 0.067
B 0.498 0.685 0.940
B 0.499 0.566 0.316
B 0.498 0.935 0.182
B 0.497 0.818 0.559
B 0.498 0.188 0.434
B 0.497 0.069 0.817
O 0.497 0.747 0.868
O 0.499 0.632 0.249
O 0.498 0.369 0.752
O 0.498 0.248 0.134
O 0.499 0.596 0.921
O 0.500 0.584 0.404
O 0.497 0.419 0.597
O 0.499 0.403 0.085
O 0.498 0.300 0.981
O 0.499 0.699 0.025
O 0.499 0.478 0.302
O 0.498 0.522 0.703
O 0.499 0.256 0.369
O 0.498 0.131 0.745
O 0.497 0.870 0.251
O 0.497 0.754 0.629
O 0.498 0.099 0.416
O 0.497 0.083 0.903
O 0.497 0.920 0.095
O 0.496 0.906 0.580
O 0.497 0.806 0.473
O 0.497 0.201 0.522
O 0.495 0.980 0.799
O 0.498 0.023 0.198
Rb has 4 O at 2.78–2.86 Å; Cu has 2 O at 1.80–1.84 Å; B has 3 O at 1.35–1.42 Å.
Volume 17.56 Å³/atom. Energy +14.6 meV/atom.
By those neighbours, the Rb polyhedra share edges with one another and form chains; the Cu polyhedra share corners with one another and form isolated groups; no two B share an anion. All the bonds between cations and anions together form a three-dimensional network.

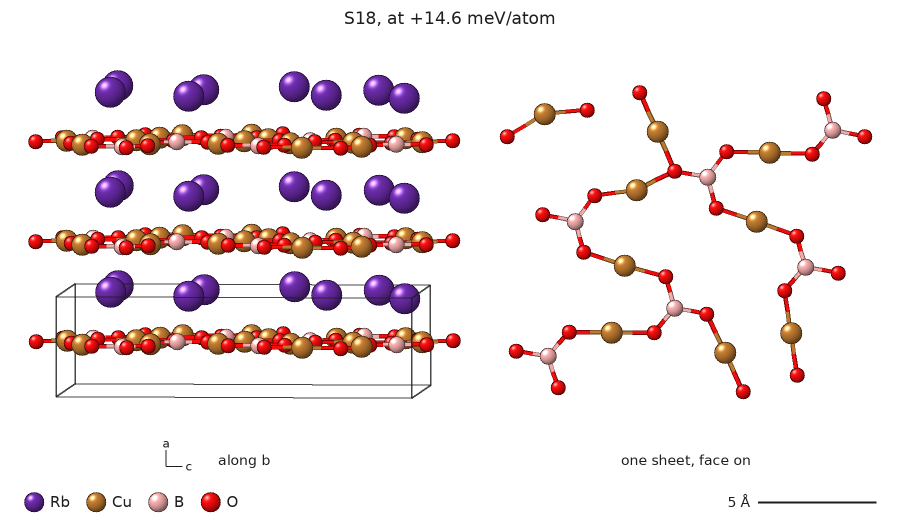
S18, at +14.6 meV/atom, seen along b (left) and as one sheet, face on (right), with its conventional cell outlined. The bonds of Rb are left out.

S19, with 56 atoms in the cell that was calculated:
P1; a 4.220, b 11.458, c 20.243, α 90.1, β 90.0, γ 90.0
Rb 0.964 0.741 0.246
Rb 0.964 0.752 0.498
Rb 0.966 0.135 0.122
Rb 0.968 0.243 0.746
Rb 0.965 0.250 0.502
Rb 0.966 0.749 0.747
Rb 0.966 0.764 0.994
Rb 0.966 0.398 0.891
Cu 0.465 0.227 0.245
Cu 0.466 0.279 0.994
Cu 0.464 0.498 0.253
Cu 0.466 0.006 0.002
Cu 0.466 0.510 0.004
Cu 0.464 0.992 0.251
Cu 0.463 0.367 0.375
Cu 0.465 0.635 0.123
Cu 0.463 0.868 0.374
Cu 0.467 0.503 0.749
Cu 0.464 0.998 0.501
Cu 0.464 0.501 0.500
Cu 0.468 0.002 0.752
Cu 0.466 0.129 0.625
Cu 0.465 0.629 0.624
Cu 0.466 0.874 0.874
B 0.465 0.881 0.123
B 0.463 0.621 0.377
B 0.466 0.386 0.130
B 0.464 0.120 0.377
B 0.465 0.879 0.627
B 0.466 0.624 0.873
B 0.467 0.378 0.623
B 0.467 0.123 0.877
O 0.466 0.385 0.061
O 0.464 0.114 0.309
O 0.464 0.876 0.191
O 0.464 0.624 0.444
O 0.465 0.492 0.162
O 0.462 0.014 0.411
O 0.465 0.986 0.090
O 0.463 0.515 0.342
O 0.464 0.722 0.340
O 0.467 0.283 0.162
O 0.464 0.221 0.411
O 0.466 0.779 0.086
O 0.465 0.379 0.556
O 0.468 0.124 0.810
O 0.467 0.882 0.694
O 0.466 0.621 0.941
O 0.467 0.482 0.660
O 0.466 0.019 0.912
O 0.465 0.983 0.590
O 0.467 0.521 0.837
O 0.466 0.729 0.840
O 0.468 0.276 0.659
O 0.466 0.228 0.910
O 0.464 0.777 0.592
Rb has 4 O at 2.76–2.90 Å; Cu has 2 O at 1.80–1.84 Å; B has 3 O at 1.34–1.41 Å.
Volume 17.48 Å³/atom. Energy +14.7 meV/atom.
By those neighbours, the Rb polyhedra share edges with one another and form chains; the Cu polyhedra share corners with one another and form isolated groups; no two B share an anion. All the bonds between cations and anions together form a three-dimensional network.

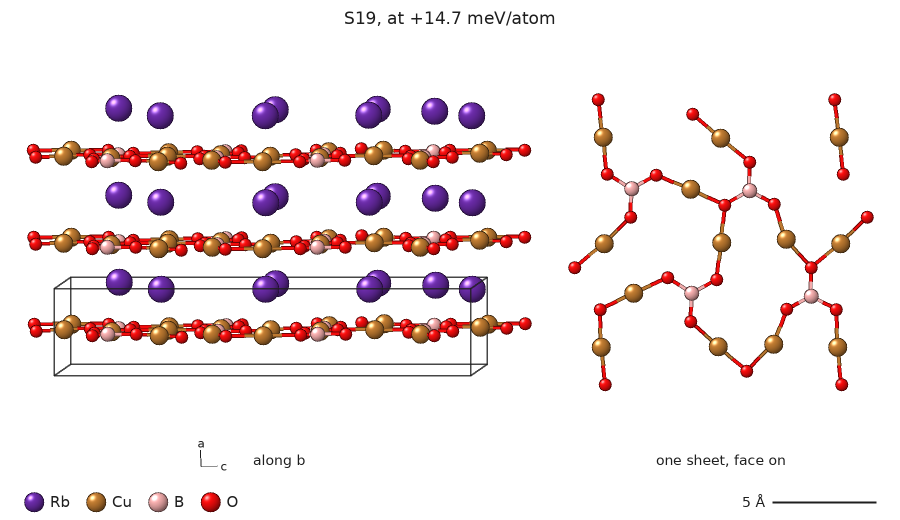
S19, at +14.7 meV/atom, seen along b (left) and as one sheet, face on (right), with its conventional cell outlined. The bonds of Rb are left out.

S20, with 28 atoms in the cell that was calculated:
P-1; a 6.084, b 6.360, c 13.178, α 90.0, β 88.8, γ 89.9
Rb 2i 0.810 0.030 0.367
Rb 2i 0.811 0.471 0.867
Cu 2i 0.377 0.024 0.203
Cu 2i 0.622 0.525 0.297
Cu 1a 0.000 0.000 0.000
Cu 1h 0.500 0.500 0.500
Cu 1g 0.000 0.500 0.500
Cu 1d 0.500 0.000 0.000
B 2i 0.742 0.266 0.124
B 2i 0.743 0.234 0.624
O 2i 0.530 0.181 0.109
O 2i 0.531 0.318 0.609
O 2i 0.103 0.751 0.952
O 2i 0.102 0.749 0.452
O 2i 0.787 0.371 0.211
O 2i 0.788 0.129 0.711
Rb has 5 O at 2.77–3.05 Å; Cu has 2 O at 1.80–1.85 Å; B has 3 O at 1.36–1.41 Å.
Volume 18.21 Å³/atom. Energy +14.7 meV/atom.
By those neighbours, the Rb polyhedra share corners and edges with one another and form sheets; the Cu polyhedra share corners with one another and form isolated groups; no two B share an anion. All the bonds between cations and anions together form a three-dimensional network.

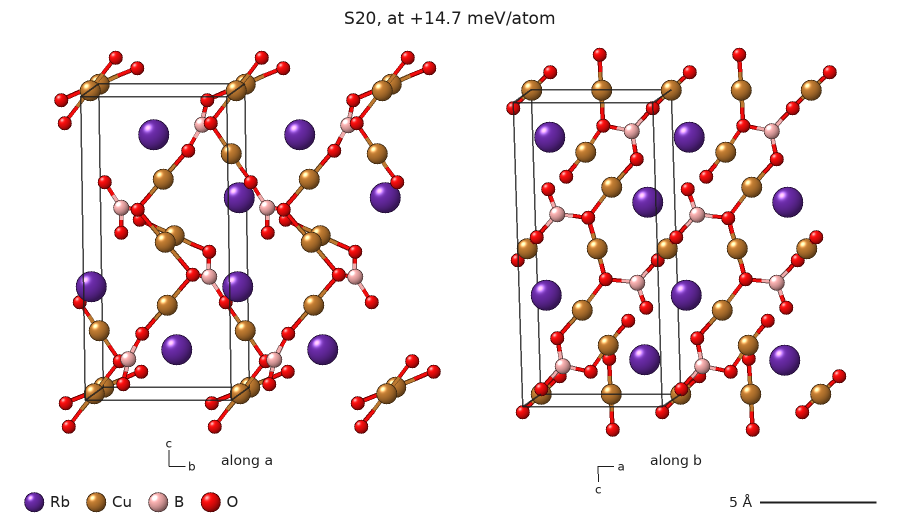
S20, at +14.7 meV/atom, seen along a (left) and along b (right), with its conventional cell outlined. The bonds of Rb are left out.

S21, with 56 atoms in the cell that was calculated:
P1; a 7.119, b 7.119, c 20.478, α 89.1, β 89.1, γ 74.0
Rb 0.008 0.007 0.998
Rb 0.749 0.768 0.248
Rb 0.268 0.250 0.248
Rb 0.001 0.983 0.502
Rb 0.481 0.501 0.502
Rb 0.243 0.242 0.751
Rb 0.741 0.743 0.752
Rb 0.507 0.510 0.998
Cu 0.506 0.009 0.999
Cu 0.640 0.143 0.121
Cu 0.375 0.875 0.375
Cu 0.229 0.730 0.243
Cu 0.787 0.288 0.255
Cu 0.874 0.377 0.375
Cu 0.609 0.108 0.627
Cu 0.522 0.021 0.506
Cu 0.961 0.464 0.494
Cu 0.108 0.610 0.628
Cu 0.876 0.375 0.875
Cu 0.742 0.242 0.751
Cu 0.242 0.744 0.750
Cu 0.374 0.876 0.875
Cu 0.143 0.641 0.123
Cu 0.009 0.508 0.999
B 0.129 0.631 0.376
B 0.393 0.895 0.123
B 0.356 0.857 0.627
B 0.620 0.120 0.373
B 0.622 0.124 0.876
B 0.863 0.364 0.627
B 0.887 0.387 0.122
B 0.127 0.628 0.874
O 0.382 0.885 0.057
O 0.122 0.625 0.310
O 0.494 0.996 0.157
O 0.020 0.524 0.411
O 0.288 0.787 0.159
O 0.229 0.730 0.412
O 0.728 0.229 0.338
O 0.255 0.756 0.592
O 0.627 0.127 0.439
O 0.366 0.867 0.693
O 0.521 0.021 0.338
O 0.463 0.962 0.590
O 0.856 0.358 0.561
O 0.522 0.024 0.840
O 0.960 0.462 0.664
O 0.630 0.133 0.942
O 0.755 0.254 0.662
O 0.730 0.230 0.839
O 0.118 0.619 0.808
O 0.788 0.290 0.085
O 0.226 0.728 0.910
O 0.893 0.393 0.188
O 0.021 0.520 0.910
O 0.996 0.496 0.087
Rb has 4 O at 2.77–2.89 Å; Cu has 2 O at 1.80–1.84 Å; B has 3 O at 1.36–1.42 Å.
Volume 17.82 Å³/atom. Energy +15.3 meV/atom.

S22, with 56 atoms in the cell that was calculated:
P1; a 4.226, b 15.192, c 15.327, α 83.1, β 89.3, γ 87.6
Rb 0.989 0.630 0.632
Rb 0.975 0.869 0.384
Rb 0.057 0.122 0.639
Rb 0.047 0.375 0.396
Rb 0.113 0.082 0.314
Rb 0.037 0.999 0.010
Rb 0.013 0.380 0.882
Rb 0.007 0.625 0.142
Cu 0.539 0.871 0.868
Cu 0.564 0.002 0.514
Cu 0.538 0.311 0.574
Cu 0.570 0.941 0.705
Cu 0.492 0.695 0.452
Cu 0.488 0.756 0.262
Cu 0.575 0.256 0.262
Cu 0.601 0.130 0.153
Cu 0.516 0.503 0.512
Cu 0.501 0.502 0.012
Cu 0.519 0.807 0.072
Cu 0.535 0.442 0.206
Cu 0.525 0.195 0.952
Cu 0.484 0.564 0.819
Cu 0.534 0.252 0.759
Cu 0.465 0.751 0.763
B 0.560 0.072 0.829
B 0.575 0.184 0.449
B 0.491 0.817 0.579
B 0.554 0.935 0.191
B 0.513 0.568 0.327
B 0.481 0.685 0.950
B 0.540 0.319 0.075
B 0.515 0.439 0.697
O 0.607 0.982 0.813
O 0.551 0.203 0.534
O 0.632 0.019 0.208
O 0.485 0.803 0.492
O 0.526 0.905 0.596
O 0.602 0.097 0.432
O 0.532 0.087 0.914
O 0.547 0.916 0.106
O 0.552 0.133 0.757
O 0.573 0.252 0.380
O 0.486 0.875 0.264
O 0.467 0.750 0.645
O 0.533 0.481 0.313
O 0.501 0.697 0.035
O 0.501 0.526 0.711
O 0.520 0.305 0.990
O 0.532 0.406 0.096
O 0.468 0.598 0.929
O 0.506 0.585 0.415
O 0.525 0.422 0.609
O 0.498 0.636 0.261
O 0.466 0.752 0.882
O 0.519 0.371 0.764
O 0.572 0.252 0.143
Rb has 4 O at 2.77–2.92 Å; Cu has 2 O at 1.80–1.85 Å; B has 3 O at 1.34–1.41 Å.
Volume 17.43 Å³/atom. Energy +15.6 meV/atom.

S23, with 56 atoms in the cell that was calculated:
Pmna; a 8.607, b 10.170, c 11.371, α 90.0, β 90.0, γ 90.0
Rb 4e 0.760 0.000 0.500
Rb 4g 0.250 0.502 0.250
Cu 4h 0.000 0.254 0.366
Cu 4h 0.000 0.252 0.866
Cu 4h 0.500 0.012 0.722
Cu 2d 0.500 0.500 0.500
Cu 2c 0.000 0.500 0.500
B 4h 0.500 0.252 0.887
B 4h 0.500 0.253 0.378
O 4h 0.500 0.322 0.486
O 4h 0.500 0.120 0.385
O 4h 0.500 0.385 0.877
O 4h 0.500 0.181 0.989
O 4h 0.000 0.179 0.719
O 4h 0.000 0.328 0.220
Rb has 4 O at 2.77–2.86 Å; Cu has 2 O at 1.81–1.83 Å; B has 3 O at 1.36–1.42 Å.
Volume 17.77 Å³/atom. Energy +15.6 meV/atom.

S24, with 56 atoms in the cell that was calculated:
P1; a 6.587, b 11.381, c 13.133, α 90.8, β 101.1, γ 90.6
Rb 0.768 0.758 0.384
Rb 0.249 0.252 0.118
Rb 0.244 0.750 0.130
Rb 0.757 0.260 0.368
Rb 0.722 0.743 0.877
Rb 0.253 0.243 0.620
Rb 0.749 0.245 0.863
Rb 0.025 0.819 0.663
Cu 0.745 0.868 0.130
Cu 0.744 0.369 0.120
Cu 0.998 0.001 0.003
Cu 0.503 0.999 0.251
Cu 0.991 0.500 0.000
Cu 0.496 0.508 0.252
Cu 0.269 0.644 0.398
Cu 0.256 0.145 0.366
Cu 0.442 0.762 0.561
Cu 0.750 0.354 0.620
Cu 0.986 0.009 0.484
Cu 0.499 0.993 0.745
Cu 0.001 0.503 0.505
Cu 0.483 0.495 0.747
Cu 0.230 0.635 0.875
Cu 0.255 0.135 0.876
B 0.279 0.893 0.388
B 0.252 0.392 0.376
B 0.748 0.620 0.128
B 0.740 0.120 0.122
B 0.252 0.884 0.881
B 0.238 0.382 0.873
B 0.724 0.605 0.625
B 0.741 0.105 0.609
O 0.321 0.293 0.334
O 0.127 0.387 0.447
O 0.400 0.879 0.317
O 0.233 0.797 0.447
O 0.810 0.221 0.084
O 0.673 0.515 0.162
O 0.682 0.722 0.168
O 0.813 0.014 0.089
O 0.606 0.121 0.189
O 0.879 0.621 0.060
O 0.317 0.501 0.342
O 0.184 0.998 0.404
O 0.316 0.282 0.837
O 0.105 0.380 0.940
O 0.383 0.882 0.814
O 0.165 0.783 0.911
O 0.799 0.002 0.568
O 0.673 0.497 0.662
O 0.641 0.704 0.662
O 0.613 0.108 0.680
O 0.817 0.210 0.578
O 0.859 0.616 0.559
O 0.302 0.489 0.836
O 0.187 0.990 0.919
Rb has 4 or 5 O at 2.75–3.24 Å; Cu has 2 O at 1.80–1.88 Å; B has 3 O at 1.35–1.42 Å.
Volume 17.25 Å³/atom. Energy +15.8 meV/atom.

S25, with 56 atoms in the cell that was calculated:
P1; a 4.208, b 10.119, c 22.787, α 89.7, β 90.0, γ 90.0
Rb 0.985 0.509 0.129
Rb 0.985 0.011 0.122
Rb 0.984 0.991 0.375
Rb 0.984 0.519 0.639
Rb 0.984 0.010 0.623
Rb 0.984 0.493 0.875
Rb 0.984 0.993 0.878
Rb 0.984 0.507 0.495
Cu 0.484 0.507 0.384
Cu 0.485 0.496 0.253
Cu 0.485 0.001 0.000
Cu 0.485 0.000 0.249
Cu 0.485 0.501 0.001
Cu 0.486 0.257 0.066
Cu 0.486 0.755 0.184
Cu 0.484 0.244 0.316
Cu 0.483 0.751 0.434
Cu 0.484 0.503 0.752
Cu 0.483 0.998 0.501
Cu 0.484 0.003 0.750
Cu 0.484 0.254 0.565
Cu 0.484 0.762 0.685
Cu 0.484 0.248 0.815
Cu 0.484 0.745 0.935
B 0.484 0.243 0.438
B 0.484 0.750 0.308
B 0.485 0.250 0.189
B 0.485 0.750 0.060
B 0.485 0.252 0.940
B 0.484 0.752 0.811
B 0.484 0.253 0.689
B 0.484 0.747 0.563
O 0.485 0.116 0.188
O 0.485 0.617 0.061
O 0.485 0.377 0.439
O 0.484 0.883 0.309
O 0.484 0.318 0.243
O 0.484 0.821 0.007
O 0.483 0.178 0.493
O 0.485 0.677 0.257
O 0.483 0.681 0.360
O 0.485 0.325 0.139
O 0.486 0.824 0.110
O 0.483 0.167 0.389
O 0.483 0.119 0.690
O 0.484 0.615 0.562
O 0.484 0.386 0.940
O 0.484 0.886 0.811
O 0.484 0.324 0.742
O 0.483 0.819 0.508
O 0.486 0.180 0.993
O 0.484 0.682 0.758
O 0.484 0.678 0.861
O 0.484 0.325 0.638
O 0.484 0.828 0.611
O 0.484 0.180 0.889
Rb has 4 O at 2.78–2.90 Å; Cu has 2 O at 1.81–1.84 Å; B has 3 O at 1.33–1.44 Å.
Volume 17.32 Å³/atom. Energy +16.1 meV/atom.

S26, with 56 atoms in the cell that was calculated:
P21; a 8.623, b 10.171, c 11.372, α 90.0, β 90.0, γ 90.0
Rb 2a 0.504 0.500 0.120
Rb 2a 0.006 0.498 0.628
Rb 2a 0.996 0.500 0.120
Rb 2a 0.494 0.498 0.628
Cu 2a 0.750 0.248 0.258
Cu 2a 0.750 0.247 0.759
Cu 2a 0.250 0.988 0.152
Cu 2a 0.750 0.512 0.403
Cu 2a 0.750 0.753 0.992
Cu 2a 0.751 0.752 0.492
Cu 2a 0.250 0.500 0.374
Cu 2a 0.750 0.000 0.124
B 2a 0.250 0.749 0.987
B 2a 0.250 0.747 0.497
B 2a 0.250 0.253 0.252
B 2a 0.250 0.250 0.763
O 2a 0.250 0.678 0.389
O 2a 0.250 0.880 0.490
O 2a 0.250 0.616 0.997
O 2a 0.250 0.821 0.887
O 2a 0.750 0.321 0.906
O 2a 0.750 0.174 0.404
O 2a 0.249 0.180 0.656
O 2a 0.250 0.384 0.753
O 2a 0.250 0.120 0.259
O 2a 0.250 0.328 0.154
O 2a 0.750 0.822 0.639
O 2a 0.750 0.679 0.137
Rb has 4 O at 2.79–2.85 Å; Cu has 2 O at 1.81–1.83 Å; B has 3 O at 1.35–1.42 Å.
Volume 17.81 Å³/atom. Energy +16.2 meV/atom.

S27, with 56 atoms in the cell that was calculated:
P1; a 4.208, b 15.194, c 15.279, α 83.2, β 90.0, γ 90.0
Rb 0.019 0.382 0.870
Rb 0.019 0.618 0.126
Rb 0.020 0.876 0.883
Rb 0.021 0.242 0.248
Rb 0.019 0.880 0.374
Rb 0.019 0.630 0.620
Rb 0.019 0.118 0.629
Rb 0.020 0.379 0.399
Cu 0.522 0.130 0.138
Cu 0.519 0.500 0.999
Cu 0.520 0.004 0.002
Cu 0.519 0.250 0.750
Cu 0.519 0.194 0.939
Cu 0.519 0.563 0.805
Cu 0.520 0.438 0.192
Cu 0.520 0.806 0.061
Cu 0.519 0.001 0.500
Cu 0.519 0.502 0.501
Cu 0.520 0.751 0.750
Cu 0.519 0.748 0.250
Cu 0.519 0.693 0.438
Cu 0.521 0.059 0.311
Cu 0.520 0.938 0.693
Cu 0.519 0.305 0.565
B 0.519 0.563 0.314
B 0.519 0.686 0.935
B 0.520 0.315 0.059
B 0.519 0.437 0.684
B 0.519 0.065 0.815
B 0.520 0.190 0.436
B 0.519 0.815 0.565
B 0.521 0.932 0.184
O 0.521 0.250 0.127
O 0.519 0.370 0.751
O 0.519 0.629 0.246
O 0.520 0.754 0.869
O 0.519 0.403 0.081
O 0.519 0.419 0.596
O 0.520 0.582 0.402
O 0.519 0.597 0.917
O 0.519 0.699 0.022
O 0.519 0.305 0.972
O 0.520 0.524 0.698
O 0.520 0.475 0.301
O 0.519 0.748 0.632
O 0.520 0.867 0.252
O 0.518 0.132 0.748
O 0.521 0.255 0.369
O 0.520 0.904 0.582
O 0.520 0.917 0.097
O 0.519 0.083 0.903
O 0.519 0.098 0.418
O 0.519 0.198 0.525
O 0.519 0.800 0.478
O 0.522 0.019 0.202
O 0.520 0.978 0.801
Rb has 4 O at 2.79–2.90 Å; Cu has 2 O at 1.81–1.84 Å; B has 3 O at 1.33–1.44 Å.
Volume 17.32 Å³/atom. Energy +16.2 meV/atom.

S28, with 56 atoms in the cell that was calculated:
P21/c; a 8.624, b 11.045, c 13.409, α 90.0, β 129.8, γ 90.0
Rb 4e 0.983 0.743 0.951
Rb 4e 0.417 0.745 0.952
Cu 4e 0.272 0.464 0.018
Cu 4e 0.746 0.965 0.995
Cu 4e 0.467 0.623 0.724
Cu 4e 0.056 0.232 0.806
B 4e 0.511 0.367 0.763
B 4e 0.004 0.476 0.755
O 4e 0.040 0.594 0.791
O 4e 0.894 0.609 0.142
O 4e 0.382 0.149 0.132
O 4e 0.445 0.518 0.184
O 4e 0.883 0.071 0.132
O 4e 0.601 0.272 0.848
Rb has 4 O at 2.79–3.00 Å; Cu has 2 O at 1.81–1.84 Å; B has 3 O at 1.36–1.42 Å.
Volume 17.53 Å³/atom. Energy +16.4 meV/atom.

S29, with 28 atoms in the cell that was calculated:
P-1; a 4.006, b 8.180, c 13.753, α 90.0, β 90.0, γ 86.5
Rb 2i 0.895 0.772 0.487
Rb 2i 0.395 0.272 0.013
Cu 2i 0.078 0.591 0.810
Cu 2i 0.578 0.091 0.690
Cu 2i 0.419 0.539 0.320
Cu 2i 0.918 0.039 0.180
B 2i 0.370 0.781 0.664
B 2i 0.131 0.719 0.164
O 2i 0.924 0.140 0.888
O 2i 0.424 0.640 0.612
O 2i 0.594 0.072 0.381
O 2i 0.095 0.572 0.119
O 2i 0.760 0.275 0.739
O 2i 0.739 0.225 0.239
Rb has 5 O at 2.81–3.07 Å; Cu has 2 O at 1.82–1.84 Å; B has 3 O at 1.37–1.40 Å.
Volume 16.06 Å³/atom. Energy +16.4 meV/atom.

The lowest state's formation energy from the elements is -1.607 eV per atom. It lies at +63.6 meV/atom against the lowest mixture of the competing phases that were tried. At 0 K in this potential, RbCu2BO3 is unstable against decomposition into RbBO2 and Cu2O. In this potential, at 100, 200, 300, 450, 600, 750 and 900 K RbCu2BO3 is unstable, and would split into Cu2O and RbBO2.
